# The melt: density, structure, diffusion and viscosity: Fr5Hg, polymorph S147

Fr5Hg is treated as an alloy, with no charges.

Classical molecular dynamics of the melt in the open learned potential PET-MAD (pet-mad-s v1.6.0), which learned r²SCAN, with diffusion from mean squared displacements and viscosity from the Green–Kubo relation. A melt has no memory of a polymorph, so this holds for the composition. The box holds 108 atoms for 41 ps, so the melt cannot part into two liquids or lose a gas as a real one might, and diffusion in so small a box is somewhat too slow. The nuclei are classical, and the potential has no explicit electrons. PET-MAD has no spin–orbit coupling, and no bar covers that. The atomic mass is taken as 223 for Fr, and the heat and damage of radioactive decay are left out.

A box of 108 atoms was melted at 996 K and drawn out into a cube. Copies were run at 1.05, 1.2 and 1.35 times 627 K, a working value that was set from the runs on polymorph S147 and is not a melting point. Each settled for 6 ps and was measured for 10 ps at zero pressure, and then ran for 25 ps at its mean volume with a weak thermostat. The time step was 3 fs.

A run is left out if it swelled to over 2.5 times the volume of the crystal at rest, as when something boils off, or if its volume drifted steadily by over 6% from the first three tenths of the measured stretch to the last three. So is any run hotter than one that swelled.

| T (K) | Volume over the crystal's | Drift (%) | Kept |
| --- | --- | --- | --- |
| 660 | 1.31 ± 0.02 | 3.1 | yes |
| 750 | 1.40 ± 0.02 | 2.2 | yes |
| 850 | 1.37 ± 0.03 | 2.8 | yes |

At 660 K the volume still changed by over 3%, so the values there are rough.

## Density and heat capacity

The enthalpy is measured from the crystal at rest, whose volume is 105.75 Å³ per atom. Errors are from five blocks, and are doubled, since a melt's blocks are correlated. The density is 1.66054 × 219.282/V, where 219.282 is the mean atomic mass.

| T set (K) | T found (K) | Enthalpy (meV/atom) | V (Å³/atom) | Density (g/cm³) |
| --- | --- | --- | --- | --- |
| 660 | 669 | 245.2 ± 6.5 | 138.76 ± 2.47 | 2.624 ± 0.047 |
| 750 | 749 | 276.7 ± 6.6 | 148.46 ± 2.28 | 2.453 ± 0.038 |
| 850 | 871 | 295.6 ± 11.2 | 144.36 ± 3.41 | 2.522 ± 0.060 |

A melt that is still settling, or boiling, shows a drift. These are successive tenths of each measured stretch, as the enthalpy and V.

| Tenth | 660 K | 750 K | 850 K |
| --- | --- | --- | --- |
| 1 | 260.2, 137.95 | 275.6, 147.37 | 283.4, 138.80 |
| 2 | 250.2, 138.09 | 280.5, 146.22 | 275.0, 139.05 |
| 3 | 246.4, 137.57 | 271.6, 144.79 | 279.7, 142.55 |
| 4 | 241.9, 137.66 | 269.6, 146.28 | 302.5, 146.41 |
| 5 | 245.1, 134.01 | 285.3, 150.84 | 317.9, 148.69 |
| 6 | 241.0, 136.28 | 281.9, 150.38 | 310.2, 148.93 |
| 7 | 233.3, 139.07 | 291.1, 151.80 | 302.1, 148.19 |
| 8 | 236.1, 141.09 | 276.1, 151.40 | 300.7, 146.03 |
| 9 | 244.9, 143.14 | 277.0, 150.21 | 298.2, 144.25 |
| 10 | 251.3, 142.21 | 262.3, 146.38 | 288.4, 141.91 |

A straight line's slope is Σ (T − T̄) y / Σ (T − T̄)², with the temperatures found, and its error is from the points' errors or their scatter, whichever is larger. With y = ln V the expansion is 3.33/20696 = 161 ± 293 × 10⁻⁶/K, and with y the enthalpy the heat capacity is 4999/20696 = 0.2416 meV/K per atom, or 2.80 ± 0.76 k.

## Structure

g(r) is the density of one element's atoms at a distance r from another's, over their mean density. It was gathered in steps of 0.05 Å, and is printed in steps of 0.1 Å from the first that isn't empty.

At 660 K:

| r (Å) | Hg–Hg | Hg–Fr | Fr–Fr |
| --- | --- | --- | --- |
| 2.55 | 0.35 | 0 | 0 |
| 2.65 | 2.11 | 0 | 0 |
| 2.75 | 6.67 | 0 | 0 |
| 2.85 | 13.73 | 0 | 0 |
| 2.95 | 11.90 | 0.01 | 0 |
| 3.05 | 10.37 | 0 | 0 |
| 3.15 | 9.62 | 0.08 | 0 |
| 3.25 | 5.57 | 0.22 | 0 |
| 3.35 | 3.69 | 0.78 | 0 |
| 3.45 | 4.06 | 1.15 | 0 |
| 3.55 | 2.92 | 2.14 | 0 |
| 3.65 | 2.85 | 2.70 | 0 |
| 3.75 | 2.38 | 3.01 | 0.01 |
| 3.85 | 2.10 | 3.25 | 0.02 |
| 3.95 | 1.04 | 3.18 | 0.06 |
| 4.05 | 1.41 | 3.27 | 0.11 |
| 4.15 | 1.27 | 2.84 | 0.21 |
| 4.25 | 1.65 | 2.55 | 0.35 |
| 4.35 | 1.46 | 2.13 | 0.51 |
| 4.45 | 1.63 | 1.82 | 0.58 |
| 4.55 | 1.06 | 1.78 | 0.86 |
| 4.65 | 1.38 | 1.64 | 1.04 |
| 4.75 | 1.43 | 1.49 | 1.17 |
| 4.85 | 1.32 | 1.32 | 1.31 |
| 4.95 | 1.12 | 1.15 | 1.43 |
| 5.05 | 1.85 | 1.05 | 1.50 |
| 5.15 | 1.64 | 0.93 | 1.62 |
| 5.25 | 1.51 | 0.95 | 1.68 |
| 5.35 | 1.45 | 0.96 | 1.78 |
| 5.45 | 1.47 | 0.93 | 1.77 |
| 5.55 | 1.64 | 0.74 | 1.75 |
| 5.65 | 1.52 | 0.93 | 1.68 |
| 5.75 | 2.09 | 0.77 | 1.69 |
| 5.85 | 2.09 | 0.79 | 1.71 |
| 5.95 | 1.82 | 0.91 | 1.68 |

At 750 K:

| r (Å) | Hg–Hg | Hg–Fr | Fr–Fr |
| --- | --- | --- | --- |
| 2.55 | 0.37 | 0 | 0 |
| 2.65 | 2.80 | 0 | 0 |
| 2.75 | 6.17 | 0 | 0 |
| 2.85 | 11.95 | 0 | 0 |
| 2.95 | 14.53 | 0 | 0 |
| 3.05 | 16.04 | 0 | 0 |
| 3.15 | 11.68 | 0.05 | 0 |
| 3.25 | 9.68 | 0.22 | 0 |
| 3.35 | 6.81 | 0.69 | 0 |
| 3.45 | 6.00 | 1.21 | 0 |
| 3.55 | 5.08 | 1.85 | 0 |
| 3.65 | 3.88 | 2.56 | 0 |
| 3.75 | 3.41 | 3.09 | 0 |
| 3.85 | 3.08 | 3.40 | 0.03 |
| 3.95 | 2.76 | 3.39 | 0.06 |
| 4.05 | 2.34 | 3.05 | 0.11 |
| 4.15 | 2.36 | 2.62 | 0.21 |
| 4.25 | 1.97 | 2.61 | 0.29 |
| 4.35 | 1.30 | 2.47 | 0.42 |
| 4.45 | 1.99 | 1.99 | 0.61 |
| 4.55 | 1.91 | 1.87 | 0.77 |
| 4.65 | 2.04 | 1.53 | 0.99 |
| 4.75 | 1.75 | 1.30 | 1.09 |
| 4.85 | 1.78 | 1.34 | 1.21 |
| 4.95 | 1.86 | 1.14 | 1.47 |
| 5.05 | 2.12 | 1.09 | 1.45 |
| 5.15 | 1.71 | 1.02 | 1.55 |
| 5.25 | 1.88 | 0.85 | 1.54 |
| 5.35 | 2.32 | 0.88 | 1.66 |
| 5.45 | 2.32 | 0.85 | 1.70 |
| 5.55 | 2.39 | 0.74 | 1.73 |
| 5.65 | 2.39 | 0.85 | 1.64 |
| 5.75 | 2.23 | 0.82 | 1.81 |
| 5.85 | 2.59 | 0.82 | 1.79 |
| 5.95 | 2.40 | 0.95 | 1.74 |

At 850 K:

| r (Å) | Hg–Hg | Hg–Fr | Fr–Fr |
| --- | --- | --- | --- |
| 2.55 | 0.36 | 0 | 0 |
| 2.65 | 1.19 | 0 | 0 |
| 2.75 | 6.78 | 0 | 0 |
| 2.85 | 12.32 | 0 | 0 |
| 2.95 | 15.38 | 0 | 0 |
| 3.05 | 12.48 | 0.03 | 0 |
| 3.15 | 11.01 | 0.07 | 0 |
| 3.25 | 7.15 | 0.35 | 0 |
| 3.35 | 6.52 | 0.83 | 0 |
| 3.45 | 4.83 | 1.43 | 0 |
| 3.55 | 2.94 | 1.88 | 0 |
| 3.65 | 2.78 | 2.24 | 0.01 |
| 3.75 | 2.54 | 2.69 | 0.02 |
| 3.85 | 1.61 | 2.47 | 0.06 |
| 3.95 | 1.54 | 3.02 | 0.07 |
| 4.05 | 2.04 | 2.45 | 0.17 |
| 4.15 | 2.02 | 2.63 | 0.25 |
| 4.25 | 0.99 | 2.15 | 0.36 |
| 4.35 | 0.95 | 2.04 | 0.54 |
| 4.45 | 1.15 | 1.96 | 0.69 |
| 4.55 | 1.27 | 1.68 | 0.82 |
| 4.65 | 1.60 | 1.42 | 1.02 |
| 4.75 | 1.38 | 1.37 | 1.13 |
| 4.85 | 1.02 | 1.22 | 1.23 |
| 4.95 | 1.85 | 1.35 | 1.31 |
| 5.05 | 1.64 | 1.02 | 1.40 |
| 5.15 | 1.80 | 0.99 | 1.49 |
| 5.25 | 1.43 | 0.93 | 1.65 |
| 5.35 | 1.76 | 0.98 | 1.61 |
| 5.45 | 1.73 | 0.94 | 1.68 |
| 5.55 | 1.71 | 0.93 | 1.62 |
| 5.65 | 1.76 | 0.85 | 1.61 |
| 5.75 | 1.59 | 0.88 | 1.68 |
| 5.85 | 1.75 | 0.86 | 1.68 |
| 5.95 | 1.29 | 0.86 | 1.64 |

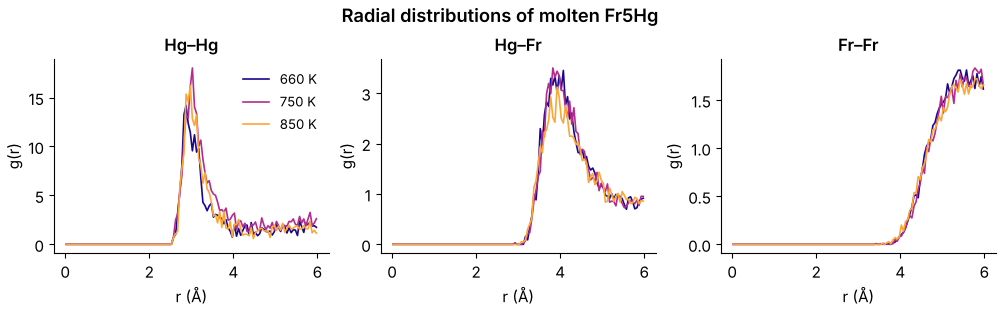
The radial distribution of each pair of elements in molten Fr5Hg, at 660, 750 and 850 K.

The number of neighbours is the integral of 4πr²ρ g(r) out to the minimum after the first peak, on the finer steps. A peak under 0.8 doesn't count, and a pair is left out unless g(r), smoothed, then falls to under 1 and under 0.6 of the peak within the range gathered.

| T (K) | Pair | Peak (Å) | Height | Minimum (Å) | Of the second round the first | Of the first round the second |
| --- | --- | --- | --- | --- | --- | --- |
| 660 | Hg–Fr | 4.08 | 3.4 | 5.85 | 6.36 | 1.27 |
| 750 | Hg–Fr | 3.83 | 3.5 | 5.55 | 5.35 | 1.07 |
| 850 | Hg–Fr | 3.93 | 3.1 | 5.70 | 5.48 | 1.10 |

## Diffusion

The mean squared displacement of Hg, in Å²:

| Time (ps) | 660 K | 750 K | 850 K |
| --- | --- | --- | --- |
| 0.1 | 0.08 | 0.08 | 0.10 |
| 0.2 | 0.29 | 0.30 | 0.36 |
| 0.3 | 0.59 | 0.60 | 0.74 |
| 0.5 | 1.29 | 1.33 | 1.69 |
| 0.8 | 2.45 | 2.57 | 3.34 |
| 1.1 | 3.64 | 3.88 | 5.15 |
| 1.7 | 6.14 | 6.54 | 9.07 |
| 2.5 | 9.52 | 10.07 | 14.53 |
| 3.8 | 14.93 | 16.02 | 23.24 |
| 5.0 | 20.22 | 21.83 | 31.85 |
| 6.2 | 25.53 | 27.41 | 40.07 |
| 7.5 | 31.60 | 34.08 | 48.98 |
| 8.8 | 39.39 | 39.84 | 58.44 |
| 10.0 | 46.36 | 46.07 | 66.67 |

The mean squared displacement of Fr, in Å²:

| Time (ps) | 660 K | 750 K | 850 K |
| --- | --- | --- | --- |
| 0.1 | 0.07 | 0.08 | 0.09 |
| 0.2 | 0.29 | 0.31 | 0.34 |
| 0.3 | 0.61 | 0.66 | 0.73 |
| 0.5 | 1.48 | 1.60 | 1.78 |
| 0.8 | 2.93 | 3.24 | 3.58 |
| 1.1 | 4.30 | 4.84 | 5.32 |
| 1.7 | 6.94 | 8.01 | 8.74 |
| 2.5 | 10.50 | 12.48 | 13.48 |
| 3.8 | 16.37 | 19.90 | 21.03 |
| 5.0 | 21.91 | 27.57 | 28.45 |
| 6.2 | 27.13 | 34.62 | 35.61 |
| 7.5 | 32.75 | 42.18 | 43.54 |
| 8.8 | 38.44 | 49.63 | 52.06 |
| 10.0 | 43.30 | 57.11 | 59.95 |

D is a sixth of the slope between a tenth and four tenths of the run, with an error from resampling the atoms. The table has it in 10⁻⁵ cm²/s, which is a tenth of an Å²/ps.

| Element | 660 K | 750 K | 850 K |
| --- | --- | --- | --- |
| Hg | 8.10 ± 2.30 | 7.96 ± 1.20 | 11.57 ± 3.18 |
| Fr | 7.27 ± 0.53 | 9.86 ± 0.69 | 10.27 ± 0.67 |

## Viscosity

The viscosity is V/kT times the integral of a shear stress's correlation with itself. Five independent shear stresses were followed, each in two halves of the run, and the error is the standard error of those ten. The table has the integral in mPa s against its upper limit.

| Limit (ps) | 660 K | 750 K | 850 K |
| --- | --- | --- | --- |
| 0.2 | 0.15 ± 0.01 | 0.13 ± 0.01 | 0.12 ± 0.01 |
| 0.4 | 0.21 ± 0.02 | 0.19 ± 0.02 | 0.18 ± 0.02 |
| 0.6 | 0.24 ± 0.03 | 0.22 ± 0.03 | 0.20 ± 0.02 |
| 0.8 | 0.25 ± 0.04 | 0.22 ± 0.03 | 0.21 ± 0.02 |
| 1.0 | 0.26 ± 0.04 | 0.23 ± 0.04 | 0.21 ± 0.02 |
| 1.2 | 0.27 ± 0.04 | 0.24 ± 0.04 | 0.22 ± 0.03 |
| 1.4 | 0.27 ± 0.05 | 0.25 ± 0.04 | 0.23 ± 0.03 |
| 1.6 | 0.28 ± 0.05 | 0.26 ± 0.05 | 0.24 ± 0.03 |
| 1.8 | 0.28 ± 0.05 | 0.27 ± 0.05 | 0.25 ± 0.04 |
| 2.0 | 0.29 ± 0.06 | 0.27 ± 0.05 | 0.25 ± 0.04 |
| 2.2 | 0.29 ± 0.06 | 0.27 ± 0.06 | 0.25 ± 0.04 |
| 2.4 | 0.30 ± 0.07 | 0.28 ± 0.06 | 0.25 ± 0.04 |
| 2.6 | 0.31 ± 0.07 | 0.29 ± 0.07 | 0.25 ± 0.04 |
| 2.8 | 0.31 ± 0.07 | 0.30 ± 0.08 | 0.25 ± 0.04 |
| 3.0 | 0.31 ± 0.07 | 0.29 ± 0.08 | 0.25 ± 0.05 |
| 3.2 | 0.32 ± 0.08 | 0.28 ± 0.09 | 0.25 ± 0.05 |
| 3.4 | 0.32 ± 0.08 | 0.27 ± 0.10 | 0.25 ± 0.06 |
| 3.6 | 0.31 ± 0.09 | 0.27 ± 0.10 | 0.25 ± 0.07 |
| 3.8 | 0.31 ± 0.09 | 0.28 ± 0.11 | 0.26 ± 0.07 |
| 4.0 | 0.33 ± 0.09 | 0.29 ± 0.11 | 0.26 ± 0.07 |

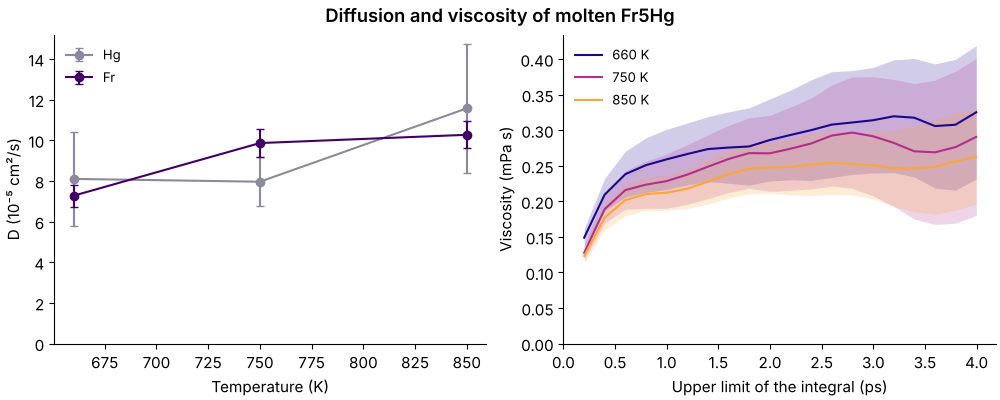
Each element's diffusion coefficient in molten Fr5Hg against temperature (left), and the Green–Kubo integral of its shear stress with its standard error (right). Its noise grows with the limit, so a viscosity is read from the first stretch that rises by under 15%, if there is one, and leaves out any later drift.

Noise grows with the limit, so the value taken is the mean over the first stretch, from 0.6, 1, 1.4 or 2 ps to twice that, in which the integral rises by under 15%. Half that stretch's change is added to its error in quadrature. Failing such a stretch the last is used, and gives only a lower limit if the rise is larger than the error. At 660 K it is 0.25 ± 0.04 mPa s, from 0.6 to 1.2 ps. At 750 K it is 0.23 ± 0.04 mPa s, from 0.6 to 1.2 ps. At 850 K it is 0.21 ± 0.03 mPa s, from 0.6 to 1.2 ps.
